# Powder patterns and thermal motion: SrNb5Pt3, polymorph F2

DFT here is VASP in r²SCAN+rVV10.

SrNb5Pt3 is treated as an alloy, with no charges.

The phonons here are calculated in the learned interatomic potential that was used for the structure search.

A powder pattern is how a laboratory would recognise the phase. The lines' places follow from the cell by Bragg's law, λ = 2d sin θ, and their strengths from the structure factor F = Σ f·exp(−2π² g·U·g)·exp(2πi g·r), summed over the atoms. Here g is the reciprocal vector of length 1/d, r an atom's place, U its tensor of mean square displacements, and f its scattering strength. For X-rays f starts at the atomic number and falls with sin θ/λ, and for neutrons it's a fixed length, which doesn't grow with the atomic number. Both come from standard tables for neutral, natural atoms. The wavelength is set to λ = 1.5406 Å (copper Kα₁) throughout.

Polymorph F2's values are those of ordering F2-1 (Pma2, 36 atoms) alone. It stands for 99% of the weight at 300 K, which is its own and that of any other orderings that weren't calculated and are assigned to it. It is periodic, so disorder among the sites isn't included.

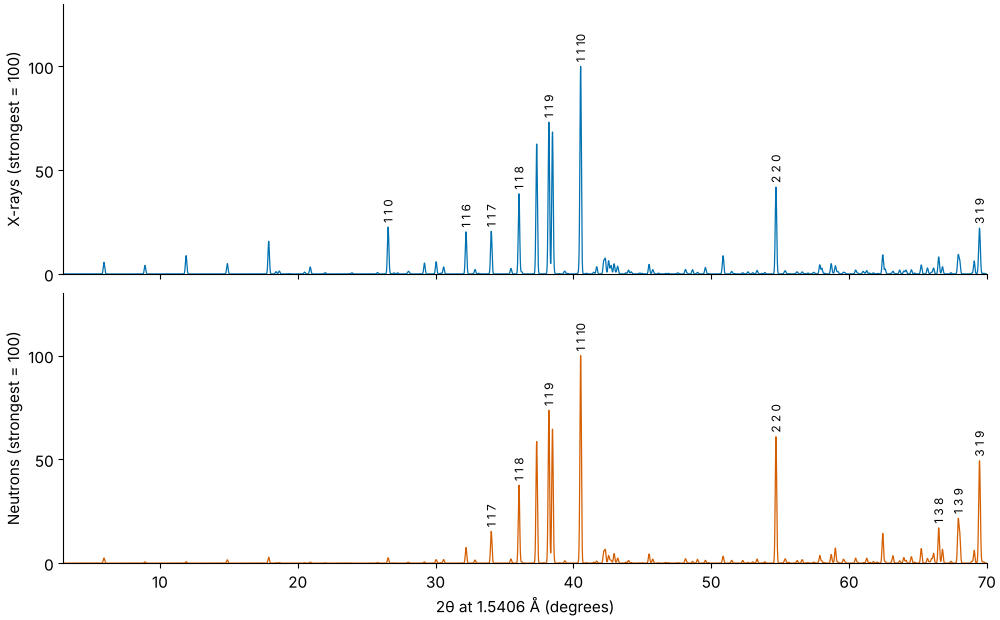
The calculated powder pattern of F2, for X-rays (top) and neutrons (bottom). Lines are given a full width of 0.12°, and some strong peaks are labelled, in the conventional cell of F2, by the reflection that adds the most at their top.

## Polymorph F2

DFT's static cell, in Pma2, has a = 4.675, b = 4.813 and c = 29.718 Å, with α = 90.0°, β = 90.0° and γ = 90.0°. No thermal expansion could be calculated for it, so that cell is used, and a warm sample's lines would shift.

Its harmonic phonons in the learned potential aren't all real as interpolated, so no thermal factors are applied, and the lines at high angles are too strong.

### The strongest X-ray line, worked through

For 1 1 10, d = 2.2241 Å, so 2θ = 40.53° and sin θ/λ = 0.2248 per Å. Each element's sum is over its atoms in the calculated cell of 36, and holds their phases.

| Element | f (electrons) | Sum, real part | Imaginary part |
| --- | --- | --- | --- |
| Sr | 28.94 | −1.770 | 1.302 |
| Nb | 31.08 | 13.899 | −12.449 |
| Pt | 64.29 | 5.247 | −4.959 |

Adding f times each sum gives |F| = 980.7 electrons. The line's strength is |F|² times the number of equivalent reflections, 8, times the Lorentz and polarisation factor (1 + cos²2θ)/(sin²θ·cos θ) = 14.0. Neutrons have the same form without the factor 1 + cos²2θ.

### Lines

From 2θ = 3.1° to 70°, 81 distinct reflections reach 1% of the strongest for X-rays or for neutrons. Reflections that overlap are listed apart.

| h k l | d (Å) | 2θ (°) | Equivalents | X-ray F (electrons) | X-ray strength (strongest = 100) | Neutron F (fm) | Neutron strength (strongest = 100) |
| --- | --- | --- | --- | --- | --- | --- | --- |
| 0 0 2 | 14.8591 | 5.94 | 2 | 63.9 | 5.6 | 9.0 | 2.5 |
| 0 0 3 | 9.9061 | 8.92 | 2 | 82.3 | 4.1 | 6.7 | 0.6 |
| 0 0 4 | 7.4296 | 11.90 | 2 | 161.3 | 8.8 | 9.7 | 0.7 |
| 0 0 5 | 5.9436 | 14.89 | 2 | 152.1 | 5.0 | 18.0 | 1.6 |
| 0 0 6 | 4.9530 | 17.89 | 2 | 326.0 | 15.7 | 28.9 | 2.8 |
| 0 1 0 | 4.8129 | 18.42 | 2 | 89.4 | 1.1 | 8.2 | 0.2 |
| 0 1 1 | 4.7510 | 18.66 | 4 | 72.6 | 1.4 | 6.7 | 0.3 |
| 0 0 7 | 4.2455 | 20.91 | 2 | 177.8 | 3.4 | 14.4 | 0.5 |
| 1 1 0 | 3.3533 | 26.56 | 4 | 416.8 | 22.6 | 28.5 | 2.6 |
| 1 1 4 | 3.0564 | 29.20 | 8 | 157.5 | 5.3 | 10.7 | 0.6 |
| 0 0 10 | 2.9718 | 30.05 | 2 | 343.7 | 5.9 | 36.7 | 1.7 |
| 1 1 5 | 2.9205 | 30.59 | 8 | 132.6 | 3.4 | 18.9 | 1.7 |
| 1 1 6 | 2.7768 | 32.21 | 8 | 343.7 | 20.3 | 41.2 | 7.5 |
| 0 1 9 | 2.7228 | 32.87 | 4 | 161.6 | 2.2 | 26.5 | 1.5 |
| 1 1 7 | 2.6314 | 34.04 | 8 | 367.3 | 20.6 | 62.0 | 15.3 |
| 0 1 10 | 2.5286 | 35.47 | 4 | 195.6 | 2.7 | 32.9 | 2.0 |
| 1 1 8 | 2.4891 | 36.05 | 8 | 535.6 | 38.6 | 102.3 | 37.6 |
| 0 0 12 | 2.4765 | 36.24 | 2 | 180.6 | 1.1 | 27.4 | 0.7 |
| 0 2 0 | 2.4064 | 37.34 | 2 | 1418.3 | 62.7 | 263.9 | 58.6 |
| 0 1 11 | 2.3559 | 38.17 | 4 | 137.4 | 1.1 | 23.2 | 0.9 |
| 1 1 9 | 2.3528 | 38.22 | 8 | 782.6 | 72.5 | 150.6 | 73.1 |
| 2 0 0 | 2.3373 | 38.49 | 2 | 1531.5 | 68.4 | 284.4 | 64.4 |
| 0 0 13 | 2.2860 | 39.38 | 2 | 201.3 | 1.1 | 38.5 | 1.1 |
| 2 0 4 | 2.2296 | 40.42 | 4 | 147.3 | 1.1 | 9.7 | 0.1 |
| 1 1 10 | 2.2241 | 40.53 | 8 | 980.7 | 100.0 | 185.6 | 100.0 |
| 0 2 6 | 2.1645 | 41.69 | 4 | 266.9 | 3.5 | 26.6 | 1.0 |
| 1 2 0 | 2.1396 | 42.20 | 4 | 352.9 | 5.9 | 62.4 | 5.3 |
| 1 2 1 | 2.1341 | 42.32 | 8 | 273.9 | 7.1 | 47.9 | 6.2 |
| 0 0 14 | 2.1227 | 42.55 | 2 | 518.3 | 6.3 | 73.1 | 3.6 |
| 1 2 2 | 2.1177 | 42.66 | 8 | 108.9 | 1.1 | 18.9 | 0.9 |
| 2 0 6 | 2.1138 | 42.74 | 4 | 286.1 | 3.8 | 28.9 | 1.1 |
| 1 1 11 | 2.1038 | 42.96 | 8 | 225.6 | 4.6 | 41.7 | 4.5 |
| 0 2 7 | 2.0935 | 43.18 | 4 | 174.0 | 1.4 | 17.1 | 0.4 |
| 1 2 3 | 2.0914 | 43.22 | 8 | 173.8 | 2.7 | 28.8 | 2.1 |
| 1 2 4 | 2.0560 | 44.01 | 8 | 136.7 | 1.6 | 21.7 | 1.2 |
| 2 0 7 | 2.0475 | 44.20 | 4 | 155.8 | 1.0 | 14.4 | 0.3 |
| 1 1 12 | 1.9921 | 45.50 | 8 | 239.9 | 4.6 | 43.2 | 4.4 |
| 0 0 15 | 1.9812 | 45.76 | 2 | 311.9 | 1.9 | 57.0 | 1.9 |
| 1 1 13 | 1.8888 | 48.14 | 8 | 174.7 | 2.2 | 31.3 | 2.1 |
| 0 2 10 | 1.8702 | 48.65 | 4 | 243.8 | 2.0 | 28.3 | 0.8 |
| 0 0 16 | 1.8574 | 49.00 | 2 | 211.7 | 0.8 | 59.5 | 1.8 |
| 2 0 10 | 1.8372 | 49.58 | 4 | 308.1 | 3.1 | 36.7 | 1.4 |
| 1 1 14 | 1.7936 | 50.87 | 8 | 367.0 | 8.4 | 40.1 | 3.1 |
| 2 1 9 | 1.7735 | 51.49 | 8 | 141.9 | 1.2 | 26.5 | 1.3 |
| 0 0 17 | 1.7481 | 52.29 | 2 | 200.9 | 0.6 | 52.6 | 1.3 |
| 1 2 10 | 1.7364 | 52.67 | 8 | 134.6 | 1.0 | 14.1 | 0.4 |
| 2 1 10 | 1.7164 | 53.33 | 8 | 172.8 | 1.7 | 32.9 | 2.0 |
| 2 2 0 | 1.6766 | 54.70 | 4 | 1252.3 | 41.4 | 263.9 | 60.7 |
| 0 2 13 | 1.6574 | 55.39 | 4 | 209.7 | 1.1 | 43.5 | 1.6 |
| 2 0 13 | 1.6343 | 56.24 | 4 | 179.0 | 0.8 | 38.5 | 1.2 |
| 1 1 16 | 1.6248 | 56.60 | 8 | 143.6 | 1.0 | 32.1 | 1.7 |
| 0 2 14 | 1.5919 | 57.88 | 4 | 435.0 | 4.4 | 68.0 | 3.7 |
| 2 2 6 | 1.5881 | 58.03 | 8 | 243.8 | 2.7 | 26.6 | 1.1 |
| 2 0 14 | 1.5714 | 58.71 | 4 | 470.2 | 5.0 | 73.1 | 4.2 |
| 0 0 19 | 1.5641 | 59.01 | 2 | 582.0 | 3.8 | 135.7 | 7.1 |
| 2 2 7 | 1.5594 | 59.20 | 8 | 159.1 | 1.1 | 17.1 | 0.5 |
| 1 1 17 | 1.5501 | 59.59 | 8 | 128.2 | 0.7 | 34.1 | 1.8 |
| 0 2 15 | 1.5295 | 60.48 | 4 | 284.9 | 1.7 | 56.7 | 2.4 |
| 1 3 0 | 1.5174 | 61.01 | 4 | 234.0 | 1.1 | 12.7 | 0.1 |
| 2 0 15 | 1.5113 | 61.29 | 4 | 281.9 | 1.6 | 57.0 | 2.4 |
| 0 0 20 | 1.4859 | 62.45 | 2 | 959.4 | 9.0 | 200.4 | 14.3 |
| 3 1 0 | 1.4824 | 62.61 | 4 | 347.6 | 2.4 | 28.5 | 0.6 |
| 0 2 16 | 1.4704 | 63.19 | 4 | 212.9 | 0.9 | 64.5 | 2.9 |
| 2 2 10 | 1.4603 | 63.67 | 8 | 224.7 | 1.9 | 28.3 | 1.1 |
| 2 0 16 | 1.4541 | 63.97 | 4 | 188.5 | 0.7 | 59.5 | 2.4 |
| 1 3 6 | 1.4509 | 64.14 | 8 | 223.4 | 1.8 | 30.7 | 1.3 |
| 0 3 9 | 1.4430 | 64.53 | 4 | 330.6 | 2.0 | 67.7 | 3.1 |
| 1 3 7 | 1.4289 | 65.24 | 8 | 348.9 | 4.3 | 72.5 | 7.0 |
| 3 1 6 | 1.4202 | 65.69 | 8 | 283.9 | 2.8 | 41.2 | 2.2 |
| 0 2 17 | 1.4143 | 66.00 | 4 | 178.5 | 0.6 | 52.5 | 1.8 |
| 0 3 10 | 1.4117 | 66.14 | 4 | 405.9 | 2.8 | 84.8 | 4.7 |
| 1 3 8 | 1.4047 | 66.51 | 8 | 489.7 | 8.2 | 114.3 | 17.0 |
| 2 0 17 | 1.3999 | 66.77 | 4 | 180.9 | 0.6 | 52.6 | 1.8 |
| 3 1 7 | 1.3996 | 66.79 | 8 | 296.1 | 3.0 | 62.0 | 5.0 |
| 0 3 11 | 1.3794 | 67.89 | 4 | 281.3 | 1.3 | 58.2 | 2.1 |
| 1 3 9 | 1.3788 | 67.93 | 8 | 488.1 | 7.8 | 121.0 | 18.5 |
| 3 1 8 | 1.3769 | 68.04 | 8 | 428.7 | 6.0 | 102.3 | 13.2 |
| 1 1 20 | 1.3585 | 69.09 | 8 | 445.1 | 6.3 | 70.2 | 6.1 |
| 3 1 9 | 1.3524 | 69.44 | 8 | 630.9 | 12.4 | 150.6 | 27.8 |
| 2 2 13 | 1.3520 | 69.47 | 8 | 191.9 | 1.1 | 43.5 | 2.3 |
| 1 3 10 | 1.3514 | 69.50 | 8 | 617.2 | 11.9 | 148.0 | 26.8 |

## Limits

Texture, absorption, anomalous scattering and diffuse scattering are left out. No thermal factors or expansion could be calculated for F2, since too many of its interpolated phonons in the learned potential are imaginary. Each ordering is periodic, so lines that come only from its order would be weaker, broader or absent in a disordered sample.
